# Fermi surface and conduction: V3Sn5ClO12, polymorph F2

The bands are VASP's, in r²SCAN, with a Hubbard U where the polymorph has one.

The nominal charges in V3Sn5ClO12 are V +5, Sn +2, Cl -1 and O -2.

## Fermi surface and conduction of V3Sn5ClO12 (F2)

The values are those of state F2-5, which stands for 10% of the polymorph at 300 K. The other orderings are left out.

The cell, in Å, is the one relaxed in r²SCAN+rVV10, with 42 atoms. Tensors are in its Cartesian frame.

```
    6.2446    -0.0038    -0.0014
   -1.5011     7.1605     0.0101
   -1.5464    -2.2461    12.5089
```

The density was found in r²SCAN+U, in VASP, with plane waves to 500 eV on a 5×5×3 mesh. 6 atoms start with a moment (parallel, which needn't be the lowest order), and on the density's mesh the cell ends with 9.18 μB. The moments are kept fully ordered at every temperature. U − J is 2.7 eV on V, as fixed by matching HSE06's moment in this compound. The levels were then calculated on a 12×10×6 mesh, at 364 distinct points, and BoltzTraP2's Fourier series carried them to an 81×75×45 one. All that took 13225 s on 60 CPUs (AMD EPYC). These are the levels of the 7 bands that come nearest to the Fermi level, in eV from VASP's value of it, at the 120 points where one is nearest.

| k | Band 192↑ | Band 193↑ | Band 194↑ | Band 195↑ | Band 183↓ | Band 184↓ | Band 185↓ |
| --- | --- | --- | --- | --- | --- | --- | --- |
| (−0.25, 0.1, 0) | −0.002 | 0.034 | 0.280 | 0.410 | 0.000 | 0.249 | 0.341 |
| (−0.25, 0, 0.333) | 0.000 | 0.018 | 0.290 | 0.414 | −0.006 | 0.243 | 0.360 |
| (0.25, 0.3, 0) | −0.002 | 0.034 | 0.264 | 0.439 | 0.001 | 0.207 | 0.391 |
| (0.25, 0.3, 0.167) | −0.004 | 0.031 | 0.263 | 0.441 | −0.001 | 0.201 | 0.395 |
| (−0.25, 0.1, 0.333) | 0.009 | 0.029 | 0.270 | 0.432 | 0.001 | 0.232 | 0.375 |
| (−0.167, −0.4, 0.333) | −0.351 | −0.248 | −0.001 | 0.067 | −0.374 | −0.312 | −0.020 |
| (−0.25, −0.2, 0.333) | −0.006 | 0.023 | 0.312 | 0.391 | −0.001 | 0.264 | 0.332 |
| (0.25, −0.1, 0.333) | 0.001 | 0.032 | 0.261 | 0.438 | −0.006 | 0.218 | 0.383 |
| (0.25, 0, 0.5) | −0.001 | 0.016 | 0.275 | 0.434 | −0.011 | 0.221 | 0.386 |
| (0.25, 0.3, 0.5) | 0.001 | 0.029 | 0.299 | 0.402 | 0.007 | 0.249 | 0.343 |
| (−0.25, 0.1, 0.167) | 0.004 | 0.033 | 0.279 | 0.415 | 0.002 | 0.249 | 0.349 |
| (−0.167, −0.4, 0.167) | −0.385 | −0.211 | −0.002 | 0.068 | −0.430 | −0.256 | −0.020 |
| (−0.25, −0.3, 0.167) | 0.002 | 0.034 | 0.281 | 0.421 | 0.005 | 0.233 | 0.365 |
| (0.25, 0.3, 0.333) | −0.002 | 0.028 | 0.277 | 0.425 | 0.003 | 0.216 | 0.376 |
| (0.167, 0.4, 0.5) | −0.361 | −0.245 | −0.002 | 0.068 | −0.397 | −0.295 | −0.021 |
| (−0.25, −0.2, 0.167) | −0.009 | 0.027 | 0.296 | 0.405 | −0.003 | 0.246 | 0.350 |
| (0.25, −0.1, 0.167) | −0.003 | 0.034 | 0.270 | 0.422 | −0.004 | 0.231 | 0.361 |
| (−0.25, −0.3, 0.333) | 0.003 | 0.032 | 0.302 | 0.399 | 0.008 | 0.263 | 0.331 |
| (−0.25, 0.1, 0.5) | 0.008 | 0.029 | 0.261 | 0.443 | −0.003 | 0.219 | 0.389 |
| (0.167, 0.4, 0.333) | −0.399 | −0.209 | −0.004 | 0.070 | −0.453 | −0.244 | −0.022 |
| (−0.167, 0.5, 0.333) | −0.362 | −0.207 | −0.004 | 0.064 | −0.384 | −0.285 | −0.018 |
| (0.25, 0.2, 0.5) | −0.006 | 0.018 | 0.297 | 0.409 | −0.004 | 0.237 | 0.360 |
| (0.167, 0.5, 0.5) | −0.359 | −0.219 | −0.004 | 0.065 | −0.379 | −0.297 | −0.019 |
| (0.167, 0.4, 0) | −0.414 | −0.184 | −0.005 | 0.070 | −0.471 | −0.219 | −0.021 |
| (−0.167, 0.5, 0.167) | −0.387 | −0.181 | −0.005 | 0.066 | −0.430 | −0.238 | −0.018 |
| (−0.167, −0.3, 0.167) | −0.376 | −0.242 | −0.005 | 0.066 | −0.421 | −0.278 | −0.028 |
| (0.167, 0.5, 0.333) | −0.385 | −0.200 | −0.005 | 0.068 | −0.429 | −0.254 | −0.020 |
| (−0.167, −0.3, 0.333) | −0.338 | −0.282 | −0.005 | 0.066 | −0.368 | −0.331 | −0.028 |
| (0.167, 0.5, 0) | −0.408 | −0.168 | −0.006 | 0.070 | −0.461 | −0.213 | −0.019 |
| (−0.25, 0, 0.167) | −0.007 | 0.024 | 0.297 | 0.400 | −0.006 | 0.259 | 0.337 |
| (0.167, 0.4, 0.167) | −0.421 | −0.184 | −0.006 | 0.071 | −0.481 | −0.215 | −0.022 |
| (−0.333, −0.1, 0.167) | 0.006 | 0.102 | 0.955 | 1.025 | 0.076 | 0.949 | 1.014 |
| (−0.333, −0.1, 0.333) | 0.006 | 0.102 | 0.960 | 1.022 | 0.076 | 0.956 | 1.011 |
| (0.25, 0.1, 0.5) | −0.006 | 0.013 | 0.288 | 0.421 | −0.011 | 0.227 | 0.376 |
| (0.333, 0.1, 0.5) | 0.006 | 0.101 | 0.944 | 1.026 | 0.075 | 0.928 | 1.041 |
| (0.333, 0, 0) | 0.007 | 0.102 | 0.945 | 1.030 | 0.077 | 0.932 | 1.022 |
| (0.417, 0, 0) | 0.007 | 0.154 | 1.085 | 1.458 | 0.132 | 1.591 | 1.659 |
| (0.5, 0, 0) | 0.007 | 0.173 | 1.082 | 1.515 | 0.151 | 1.768 | 1.828 |
| (0.333, 0.1, 0) | 0.007 | 0.102 | 0.935 | 1.032 | 0.076 | 0.919 | 1.042 |
| (0.5, 0, 0.167) | 0.007 | 0.172 | 1.082 | 1.512 | 0.151 | 1.766 | 1.828 |
| (−0.417, 0, 0.167) | 0.007 | 0.154 | 1.087 | 1.447 | 0.132 | 1.613 | 1.638 |
| (−0.333, 0, 0.167) | 0.007 | 0.102 | 0.955 | 1.027 | 0.078 | 0.956 | 1.003 |
| (0.167, 0.5, 0.167) | −0.407 | −0.177 | −0.007 | 0.071 | −0.461 | −0.220 | −0.020 |
| (−0.25, −0.1, 0.167) | −0.012 | 0.023 | 0.304 | 0.396 | −0.007 | 0.257 | 0.338 |
| (0.5, 0, 0.333) | 0.007 | 0.172 | 1.081 | 1.508 | 0.150 | 1.763 | 1.829 |
| (−0.417, 0, 0.333) | 0.007 | 0.154 | 1.086 | 1.445 | 0.131 | 1.604 | 1.652 |
| (−0.25, −0.1, 0.333) | −0.007 | 0.017 | 0.306 | 0.398 | −0.007 | 0.255 | 0.344 |
| (0.5, 0, 0.5) | 0.007 | 0.172 | 1.081 | 1.505 | 0.150 | 1.761 | 1.829 |
| (0.167, 0.3, 0.5) | −0.373 | −0.249 | −0.007 | 0.067 | −0.421 | −0.281 | −0.029 |
| (0.25, 0.2, 0) | −0.014 | 0.028 | 0.275 | 0.428 | −0.008 | 0.216 | 0.382 |
| (0.333, 0, 0.167) | 0.008 | 0.101 | 0.929 | 1.035 | 0.077 | 0.908 | 1.049 |
| (0.417, 0, 0.167) | 0.008 | 0.154 | 1.082 | 1.465 | 0.131 | 1.576 | 1.678 |
| (0.333, 0.1, 0.167) | 0.008 | 0.101 | 0.923 | 1.033 | 0.075 | 0.903 | 1.060 |
| (0.417, 0, 0.333) | 0.008 | 0.153 | 1.081 | 1.462 | 0.131 | 1.576 | 1.682 |
| (−0.333, 0, 0.333) | 0.008 | 0.102 | 0.947 | 1.031 | 0.077 | 0.939 | 1.028 |
| (0.333, 0.1, 0.333) | 0.008 | 0.100 | 0.928 | 1.030 | 0.075 | 0.906 | 1.061 |
| (−0.417, −0.1, 0.333) | 0.008 | 0.154 | 1.081 | 1.447 | 0.130 | 1.613 | 1.631 |
| (0.417, 0, 0.5) | 0.008 | 0.153 | 1.083 | 1.452 | 0.131 | 1.587 | 1.671 |
| (0.417, 0.1, 0.5) | 0.008 | 0.153 | 1.078 | 1.457 | 0.130 | 1.593 | 1.650 |
| (0.25, 0, 0) | −0.012 | 0.027 | 0.286 | 0.409 | −0.009 | 0.241 | 0.351 |
| (0.417, 0.1, 0) | 0.009 | 0.154 | 1.076 | 1.462 | 0.131 | 1.581 | 1.664 |
| (0.167, 0.3, 0) | −0.415 | −0.202 | −0.009 | 0.067 | −0.471 | −0.231 | −0.029 |
| (0.25, 0.4, 0.167) | 0.009 | 0.041 | 0.256 | 0.440 | 0.012 | 0.205 | 0.387 |
| (−0.417, −0.1, 0.167) | 0.009 | 0.154 | 1.081 | 1.450 | 0.130 | 1.603 | 1.642 |
| (0.25, 0, 0.333) | −0.009 | 0.021 | 0.267 | 0.440 | −0.015 | 0.211 | 0.393 |
| (0.333, 0, 0.333) | 0.009 | 0.100 | 0.925 | 1.035 | 0.076 | 0.903 | 1.063 |
| (0.417, 0.1, 0.333) | 0.009 | 0.153 | 1.074 | 1.469 | 0.130 | 1.576 | 1.666 |
| (0.25, 0.2, 0.333) | −0.011 | 0.020 | 0.277 | 0.432 | −0.009 | 0.210 | 0.388 |
| (0.25, 0.4, 0.333) | 0.009 | 0.040 | 0.275 | 0.420 | 0.015 | 0.227 | 0.359 |
| (0.25, −0.2, 0.333) | 0.013 | 0.043 | 0.259 | 0.433 | 0.009 | 0.229 | 0.366 |
| (0.333, 0, 0.5) | 0.009 | 0.101 | 0.933 | 1.034 | 0.077 | 0.915 | 1.055 |
| (0.417, 0.1, 0.167) | 0.010 | 0.154 | 1.073 | 1.472 | 0.130 | 1.571 | 1.673 |
| (0.25, −0.2, 0.167) | 0.011 | 0.044 | 0.266 | 0.420 | 0.010 | 0.240 | 0.347 |
| (0.5, −0.1, 0.167) | 0.010 | 0.173 | 1.080 | 1.513 | 0.151 | 1.766 | 1.825 |
| (0.5, −0.1, 0.333) | 0.010 | 0.173 | 1.080 | 1.508 | 0.150 | 1.763 | 1.825 |
| (0.5, 0.1, 0.5) | 0.010 | 0.172 | 1.079 | 1.509 | 0.150 | 1.761 | 1.823 |
| (−0.25, 0.2, 0.5) | 0.018 | 0.043 | 0.252 | 0.445 | 0.010 | 0.223 | 0.383 |
| (0.5, 0.1, 0) | 0.011 | 0.173 | 1.079 | 1.518 | 0.151 | 1.768 | 1.822 |
| (0.5, 0.1, 0.167) | 0.011 | 0.173 | 1.078 | 1.519 | 0.151 | 1.766 | 1.820 |
| (0.25, 0.2, 0.167) | −0.015 | 0.025 | 0.268 | 0.439 | −0.011 | 0.202 | 0.397 |
| (0.5, 0.1, 0.333) | 0.011 | 0.172 | 1.078 | 1.514 | 0.150 | 1.762 | 1.821 |
| (0.167, 0.3, 0.333) | −0.414 | −0.207 | −0.011 | 0.068 | −0.472 | −0.234 | −0.030 |
| (−0.333, −0.2, 0.333) | 0.011 | 0.105 | 0.960 | 1.022 | 0.078 | 0.962 | 1.003 |
| (0.333, 0.2, 0.5) | 0.011 | 0.103 | 0.952 | 1.023 | 0.078 | 0.942 | 1.022 |
| (−0.167, 0.4, 0.5) | −0.362 | −0.186 | −0.011 | 0.057 | −0.380 | −0.281 | −0.022 |
| (0.25, 0.1, 0) | −0.017 | 0.025 | 0.283 | 0.417 | −0.012 | 0.228 | 0.367 |
| (−0.417, 0.1, 0) | 0.012 | 0.156 | 1.088 | 1.455 | 0.134 | 1.593 | 1.657 |
| (−0.25, 0.2, 0) | 0.012 | 0.045 | 0.265 | 0.420 | 0.013 | 0.243 | 0.346 |
| (0.25, 0.4, 0) | 0.014 | 0.042 | 0.251 | 0.448 | 0.012 | 0.203 | 0.394 |
| (0.167, 0.3, 0.167) | −0.430 | −0.188 | −0.012 | 0.068 | −0.491 | −0.215 | −0.030 |
| (−0.167, −0.2, 0.167) | −0.362 | −0.265 | −0.012 | 0.062 | −0.404 | −0.299 | −0.037 |
| (0.333, 0.2, 0.333) | 0.012 | 0.102 | 0.929 | 1.028 | 0.078 | 0.913 | 1.050 |
| (−0.25, 0.2, 0.333) | 0.020 | 0.045 | 0.252 | 0.445 | 0.012 | 0.225 | 0.383 |
| (−0.167, 0.4, 0.333) | −0.367 | −0.173 | −0.012 | 0.056 | −0.391 | −0.262 | −0.021 |
| (0.25, 0.4, 0.5) | 0.012 | 0.041 | 0.291 | 0.404 | 0.019 | 0.259 | 0.329 |
| (−0.417, 0.1, 0.167) | 0.013 | 0.155 | 1.088 | 1.447 | 0.134 | 1.603 | 1.650 |
| (−0.167, 0.4, 0.167) | −0.384 | −0.158 | −0.013 | 0.060 | −0.422 | −0.232 | −0.021 |
| (−0.333, −0.2, 0.167) | 0.013 | 0.105 | 0.941 | 1.031 | 0.078 | 0.934 | 1.030 |
| (0.417, −0.1, 0.167) | 0.013 | 0.155 | 1.085 | 1.461 | 0.134 | 1.577 | 1.680 |
| (−0.417, 0.1, 0.333) | 0.013 | 0.155 | 1.085 | 1.446 | 0.133 | 1.592 | 1.669 |
| (0.167, −0.4, 0.333) | −0.376 | −0.183 | −0.013 | 0.062 | −0.410 | −0.260 | −0.023 |
| (−0.167, −0.2, 0.333) | −0.340 | −0.286 | −0.013 | 0.063 | −0.379 | −0.323 | −0.037 |
| (0.417, −0.1, 0.333) | 0.013 | 0.155 | 1.083 | 1.459 | 0.133 | 1.573 | 1.691 |
| (−0.417, 0.1, 0.5) | 0.013 | 0.155 | 1.083 | 1.452 | 0.133 | 1.579 | 1.686 |
| (−0.333, 0.1, 0) | 0.014 | 0.105 | 0.944 | 1.033 | 0.082 | 0.944 | 1.003 |
| (0.333, 0.2, 0) | 0.014 | 0.104 | 0.920 | 1.035 | 0.078 | 0.908 | 1.055 |
| (−0.167, 0.4, 0) | −0.397 | −0.156 | −0.014 | 0.065 | −0.442 | −0.220 | −0.021 |
| (0.25, 0, 0.167) | −0.014 | 0.026 | 0.271 | 0.428 | −0.014 | 0.218 | 0.378 |
| (−0.333, 0.1, 0.167) | 0.014 | 0.105 | 0.942 | 1.037 | 0.082 | 0.945 | 1.010 |
| (0.333, 0.2, 0.167) | 0.014 | 0.103 | 0.916 | 1.033 | 0.078 | 0.900 | 1.063 |
| (−0.25, 0.2, 0.167) | 0.017 | 0.046 | 0.258 | 0.433 | 0.014 | 0.234 | 0.366 |
| (0.167, −0.4, 0.167) | −0.393 | −0.168 | −0.014 | 0.066 | −0.438 | −0.232 | −0.023 |
| (0.333, −0.1, 0.167) | 0.014 | 0.104 | 0.933 | 1.037 | 0.081 | 0.918 | 1.031 |
| (0.25, 0.1, 0.333) | −0.014 | 0.017 | 0.273 | 0.437 | −0.016 | 0.208 | 0.395 |
| (−0.417, −0.2, 0.333) | 0.015 | 0.155 | 1.075 | 1.448 | 0.131 | 1.601 | 1.628 |
| (0.417, 0.2, 0.5) | 0.015 | 0.155 | 1.072 | 1.459 | 0.130 | 1.593 | 1.631 |
| (0.167, 0.2, 0) | −0.407 | −0.218 | −0.016 | 0.063 | −0.461 | −0.246 | −0.039 |
| (0.25, 0.1, 0.167) | −0.018 | 0.022 | 0.270 | 0.435 | −0.016 | 0.208 | 0.391 |
| (−0.25, −0.4, 0.167) | 0.018 | 0.041 | 0.262 | 0.437 | 0.016 | 0.222 | 0.377 |
| (−0.333, 0.1, 0.333) | 0.016 | 0.104 | 0.931 | 1.040 | 0.082 | 0.923 | 1.043 |

For the density VASP printed:

```
       N       E                     dE             d eps       ncg     rms          rms(c)
DAV:   1     0.107012543439E+05    0.10701E+05   -0.87307E+04 63645   0.959E+03
DAV:   2     0.424807813839E+04   -0.64532E+04   -0.58352E+04 57360   0.260E+03
DAV:   3     0.874405289107E+03   -0.33737E+04   -0.31487E+04 64710   0.930E+02
DAV:   4    -0.330278709925E+03   -0.12047E+04   -0.11345E+04 71805   0.688E+02
DAV:   5    -0.639170179217E+03   -0.30889E+03   -0.29828E+03 69645   0.495E+02
DAV:   6    -0.732510201460E+03   -0.93340E+02   -0.90764E+02 71970   0.252E+02    0.835E+01
DAV:   7    -0.563982911564E+03    0.16853E+03   -0.34775E+02 70005   0.192E+02    0.477E+01
DAV:   8    -0.566514600371E+03   -0.25317E+01   -0.11816E+02 72960   0.121E+02    0.381E+01
DAV:   9    -0.569918200228E+03   -0.34036E+01   -0.61229E+01 72435   0.773E+01    0.339E+01
DAV:  10    -0.569440969831E+03    0.47723E+00   -0.20214E+01 71055   0.681E+01    0.227E+01
DAV:  11    -0.575097861404E+03   -0.56569E+01   -0.40614E+01 70590   0.474E+01    0.233E+01
DAV:  12    -0.573303383200E+03    0.17945E+01   -0.49419E+00 72720   0.247E+01    0.183E+01
DAV:  13    -0.572341650493E+03    0.96173E+00   -0.15877E+00 71610   0.151E+01    0.927E+00
DAV:  14    -0.572490634078E+03   -0.14898E+00   -0.28661E+00 72945   0.175E+01    0.735E+00
DAV:  15    -0.572065941800E+03    0.42469E+00   -0.49300E-01 72960   0.664E+00    0.622E+00
DAV:  16    -0.572151179085E+03   -0.85237E-01   -0.66161E-01 71805   0.747E+00    0.659E+00
DAV:  17    -0.572567109777E+03   -0.41593E+00   -0.59254E+00 70470   0.112E+01    0.466E+00
DAV:  18    -0.572438580948E+03    0.12853E+00   -0.24667E-01 72030   0.420E+00    0.519E+00
DAV:  19    -0.572026096960E+03    0.41248E+00   -0.24270E+00 72960   0.368E+00    0.540E+00
DAV:  20    -0.572059020915E+03   -0.32924E-01   -0.96395E-02 70980   0.147E+00    0.402E+00
DAV:  21    -0.572032405183E+03    0.26616E-01   -0.59779E-02 67740   0.318E+00    0.236E+00
DAV:  22    -0.572063178713E+03   -0.30774E-01   -0.40001E-01 64950   0.242E+00    0.373E+00
DAV:  23    -0.572102848560E+03   -0.39670E-01   -0.12290E+00 68130   0.188E+00    0.528E+00
DAV:  24    -0.571998844846E+03    0.10400E+00   -0.26926E-01 65010   0.156E+00    0.130E+00
DAV:  25    -0.572044395440E+03   -0.45551E-01   -0.22438E-02 61050   0.123E+00    0.124E+00
DAV:  26    -0.572041068996E+03    0.33264E-02   -0.13304E-02 55710   0.717E-01    0.344E-01
DAV:  27    -0.572045084024E+03   -0.40150E-02   -0.85740E-03 50670   0.556E-01    0.926E-01
DAV:  28    -0.572043299483E+03    0.17845E-02   -0.19775E-02 49545   0.375E-01    0.942E-01
DAV:  29    -0.572043491918E+03   -0.19244E-03   -0.29857E-03 47520   0.324E-01    0.646E-01
DAV:  30    -0.572043909400E+03   -0.41748E-03   -0.60092E-04 38190   0.249E-01    0.586E-01
DAV:  31    -0.572044549069E+03   -0.63967E-03   -0.34367E-03 34740   0.354E-01    0.590E-01
DAV:  32    -0.572044230854E+03    0.31822E-03   -0.31900E-03 52665   0.341E-01    0.486E-01
DAV:  33    -0.572044827030E+03   -0.59618E-03   -0.39838E-04 35445   0.284E-01    0.512E-01
DAV:  34    -0.572044969200E+03   -0.14217E-03   -0.47421E-04 31905   0.204E-01    0.541E-01
DAV:  35    -0.572045185328E+03   -0.21613E-03   -0.22270E-03 37080   0.652E-01    0.380E-01
DAV:  36    -0.572045759339E+03   -0.57401E-03   -0.88966E-03 55185   0.145E+00    0.196E-01
DAV:  37    -0.572046168150E+03   -0.40881E-03   -0.32626E-03 65910   0.371E-01    0.125E-01
DAV:  38    -0.572046374308E+03   -0.20616E-03   -0.51594E-04 37500   0.227E-01    0.174E-01
DAV:  39    -0.572046413145E+03   -0.38838E-04   -0.90487E-04 32655   0.133E-01    0.245E-01
DAV:  40    -0.572046600841E+03   -0.18770E-03   -0.15862E-03 36705   0.613E-01    0.216E-01
DAV:  41    -0.572046872989E+03   -0.27215E-03   -0.15441E-03 52110   0.209E-01    0.287E-01
DAV:  42    -0.572046956941E+03   -0.83952E-04   -0.17915E-04 32100   0.158E-01    0.351E-01
DAV:  43    -0.572046723179E+03    0.23376E-03   -0.46524E-04 31470   0.228E-01    0.225E-01
DAV:  44    -0.572046826340E+03   -0.10316E-03   -0.16777E-04 31365   0.140E-01    0.183E-01
DAV:  45    -0.572046832466E+03   -0.61264E-05   -0.35535E-04 25725   0.175E-01    0.110E-01
DAV:  46    -0.572046973356E+03   -0.14089E-03   -0.44497E-04 31560   0.195E-01    0.132E-01
DAV:  47    -0.572047003419E+03   -0.30063E-04   -0.53536E-04 37770   0.178E-01    0.938E-02
DAV:  48    -0.572047029553E+03   -0.26133E-04   -0.67245E-05 26655   0.110E-01    0.954E-02
DAV:  49    -0.572047035109E+03   -0.55564E-05   -0.73342E-05 22020   0.108E-01
   1 F= -.57204704E+03 E0= -.57201419E+03  d E =-.656998E-01  mag=     9.1782
```

### The Fermi surface

Counting the electrons on the fine mesh at 300 K puts the Fermi level +21 meV from VASP's. The sheets are:

| Band | Share of the zone filled | States per eV and cell | Speed (10⁶ m/s) | Width (eV) |
| --- | --- | --- | --- | --- |
| 192↑ | 0.717 | 4.70 | 0.13 | 1.02 |
| 193↑ | 0.492 | 1.47 | 0.23 | 1.06 |
| 194↑ | 0.370 | 1.24 | 0.28 | 1.22 |
| 195↑ | 0.092 | 2.58 | 0.12 | 1.50 |
| 183↓ | 0.532 | 1.36 | 0.28 | 1.47 |
| 184↓ | 0.433 | 0.340 | 0.87 | 2.96 |
| 185↓ | 0.363 | 0.743 | 0.46 | 1.97 |

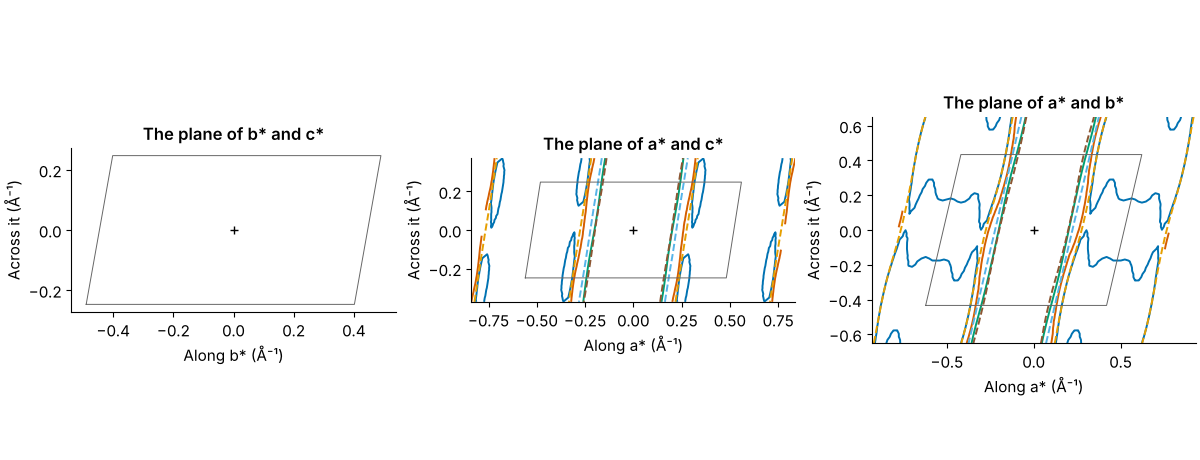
The Fermi surface of V3Sn5ClO12 (F2), cut by three planes through Γ, which the cross marks. The grey outline is one cell of the reciprocal lattice, whose a*, b* and c* lie along the Cartesian directions (0.97, 0.20, 0.16), (0.00, 0.98, 0.18) and (0.00, 0.00, 1.00). No sheet crosses a plane that is empty. Colours tell the bands apart. Dashed lines are those of spin ↓, the minority.

### Conduction

With one time τ between collisions, σ/τ = e² ∑ vv (−∂f/∂E) over a unit volume. At 300 K, in 10¹⁹ S/(m s), it is:

```
   23.225     0.010     0.001
    0.010     0.056     0.002
    0.001     0.002     0.012
```

Each principal value gives a plasma energy ħ√(σ/τε₀). With one free path λ instead, σ/λ is the same sum with each term over its speed. In 10¹⁴ S/m² it is:

```
    5.657     0.003    -0.001
    0.003     0.114     0.002
   -0.001     0.002     0.009
```

7 bands cross the Fermi level, with 0.30 states per eV and atom and a root mean square speed of 0.26×10⁶ m/s. The unscreened plasma energies along the principal axes are 0.075, 0.17 and 3.4 eV. The product of the resistivity and the free path is 52×10⁻¹⁶ Ω m², the inverse of the mean σ/λ, which is for grains side by side.

| T (K) | Fermi level (meV) | States per eV and atom | σ/τ (S/(m s)) | σ/τ on the coarser mesh | S (μV/K) | S on the coarser mesh |
| --- | --- | --- | --- | --- | --- | --- |
| 300 | +21 | 0.296 | 7.76×10¹⁹ | 9.40×10¹⁹ | −1.8 | −1.8 |
| 600 | +14 | 0.238 | 8.20×10¹⁹ | 9.37×10¹⁹ | −3.7 | −5.2 |
| 900 | +9 | 0.199 | 8.61×10¹⁹ | 9.42×10¹⁹ | −5.4 | −6.7 |

### Limits

The crystal conducts over twenty times better along (1.00, 0.00, 0.00) than across it. A metal so nearly one-dimensional is prone to a distortion or a spin wave that a larger cell would allow. Across that axis band transport hardly applies. Two bands touch within 0.1 eV of the Fermi level. The Fourier series rounds that crossing, which tends to make the density of states too high and the speeds too low. The open shells' filling and moments are those in which this run settled, from one start. A lower state could change these values by far more than their error bars. A mesh twice as coarse, on the same density, changes the mean σ/τ by 21%, and a Fourier series smooths the places where bands cross. Spin–orbit coupling is left out. The time between collisions wasn't calculated, since that needs the coupling to phonons, so no resistivity is predicted. One time for all carriers often gives a metal's Seebeck coefficient the wrong sign.
